# Vibrations at the zone centre, in DFT: TbNd2Zr3, polymorph F1

TbNd2Zr3 is treated as an alloy, with no charges.

The state of this polymorph that was run is F1-1.

## The relaxed cell

Frequencies are curvatures of the energy at its minimum, and a low one moves a lot with a small error in the structure. So the cell and the atoms were relaxed again with the settings that give the forces: r²SCAN+rVV10 in our DFT code, with projector-augmented waves up to 500 eV and a mesh of 7×7×2 k-points through Γ. All the runs here are without spin polarisation or spin–orbit coupling, so what follows holds for the unpolarised crystal only. Our DFT code's steps follow, between which the energy can also shift slightly as the basis follows the cell. The aim was forces under 0.004 eV/Å and stresses under 0.01 GPa.

| Step | Energy above the lowest (meV/atom) | Largest force component (eV/Å) | Pressure (GPa) |
| --- | --- | --- | --- |
| 1 | 0.132 | 0.0257 | -0.216 |
| 2 | 0.024 | 0.0187 | 0.012 |
| 3 | 0.005 | 0.0072 | 0.015 |
| 4 | 0.001 | 0.0048 | -0.001 |
| 5 | 0.000 | 0.0005 | 0.000 |

The volume went from 28.761 to 28.632 Å³ per atom. The total energy at rest is -5663.1766 eV per atom, which compares only with runs of the same build and settings. The space group is Pbcm and the point group mmm. The primitive cell that it returned, averaged over that symmetry, has these vectors, as rows in Å. They fix the Cartesian axes x, y and z of every tensor below:

```
  0.0000    0.0000   -5.1875
  0.0000   -5.5001    0.0000
-24.0839    0.0000    0.0000
```

The conventional cell, to whose axes a, b and c the modes' labels refer, is:

```
24.0839   0.0000   0.0000
 0.0000   5.5001   0.0000
 0.0000   0.0000   5.1875
```

| Atom | Fractional coordinates in the primitive cell |
| --- | --- |
| Zr1 | 0.25000 0.07726 0.53351 |
| Zr2 | 0.75000 0.92274 0.46649 |
| Zr3 | 0.25000 0.57634 0.33596 |
| Zr4 | 0.25000 0.58067 0.60112 |
| Zr5 | 0.75000 0.42366 0.66404 |
| Zr6 | 0.75000 0.41933 0.39888 |
| Zr7 | 0.75000 0.42274 0.53351 |
| Zr8 | 0.25000 0.57726 0.46649 |
| Zr9 | 0.75000 0.92366 0.33596 |
| Zr10 | 0.75000 0.91933 0.60112 |
| Zr11 | 0.25000 0.07634 0.66404 |
| Zr12 | 0.25000 0.08067 0.39888 |
| Nd1 | 0.75000 0.50248 0.05236 |
| Nd2 | 0.75000 0.99662 0.15312 |
| Nd3 | 0.75000 0.00248 0.94764 |
| Nd4 | 0.25000 0.00338 0.84688 |
| Nd5 | 0.25000 0.99752 0.05236 |
| Nd6 | 0.25000 0.50338 0.15312 |
| Nd7 | 0.25000 0.49752 0.94764 |
| Nd8 | 0.75000 0.49662 0.84688 |
| Tb1 | 0.75000 0.47277 0.25617 |
| Tb2 | 0.75000 0.97277 0.74383 |
| Tb3 | 0.25000 0.02723 0.25617 |
| Tb4 | 0.25000 0.52723 0.74383 |

The PAW data sets of Nd and Tb are trivalent ones, with the 4f shell in the core. That fixes the shell's number of electrons, and leaves it with no bands and no magnetic moment in this calculation. So transitions from or to 4f levels are in none of the results, and nor is any coupling of those transitions to the vibrations.

On the 7×7×2 k-mesh, r²SCAN+rVV10 gives this structure no gap. The levels are filled as a metal's, with a Gaussian smearing of 0.1 eV, and the frequencies can depend on both that width and the mesh. The response to an electric field wasn't calculated, as that is done here only for gaps above 0.3 eV.

## Displaced cells and force constants

Each atom that symmetry doesn't relate to an earlier one was moved by 0.015 Å, in as many directions as its site's symmetry needs, and in both senses unless symmetry turns one into the other. That takes 24 cells, where there would be 144 without symmetry. Our DFT code returned these energies in eV (at zero smearing) and forces along x, y and z in eV/Å, with the shifts in Å:

```
at rest; energy -135916.238536
Zr1 0.00020 0.00006 0.00000
Zr2 -0.00020 -0.00006 0.00000
Zr3 -0.00016 -0.00053 0.00000
Zr4 -0.00008 0.00020 0.00000
Zr5 0.00016 0.00053 0.00000
Zr6 0.00008 -0.00020 0.00000
Zr7 0.00020 -0.00006 0.00000
Zr8 -0.00020 0.00006 0.00000
Zr9 -0.00016 0.00053 0.00000
Zr10 -0.00008 -0.00020 0.00000
Zr11 0.00016 -0.00053 0.00000
Zr12 0.00008 0.00020 0.00000
Nd1 -0.00007 -0.00012 0.00000
Nd2 0.00011 0.00017 0.00000
Nd3 0.00007 -0.00012 0.00000
Nd4 -0.00011 -0.00017 0.00000
Nd5 -0.00007 0.00012 0.00000
Nd6 0.00011 -0.00017 0.00000
Nd7 0.00007 0.00012 0.00000
Nd8 -0.00011 0.00017 0.00000
Tb1 -0.00009 -0.00021 0.00000
Tb2 0.00009 -0.00021 0.00000
Tb3 -0.00009 0.00021 0.00000
Tb4 0.00009 0.00021 0.00000

Zr1 moved by 0.00000 -0.01091 -0.01029; energy -135916.237872
Zr1 -0.00081 0.07914 0.05437
Zr2 -0.00744 -0.00271 -0.02084
Zr3 -0.00039 -0.00146 0.00012
Zr4 0.00889 -0.02928 -0.00378
Zr5 -0.00020 0.00331 0.00729
Zr6 0.00174 0.00191 0.00508
Zr7 0.00114 -0.01438 -0.01097
Zr8 -0.00929 -0.02783 -0.00357
Zr9 -0.00029 0.00073 -0.00133
Zr10 0.00612 -0.00122 -0.02005
Zr11 -0.00403 -0.00495 -0.00393
Zr12 0.00419 -0.00341 -0.00176
Nd1 -0.00008 -0.00016 0.00005
Nd2 0.00025 0.00036 0.00008
Nd3 0.00029 -0.00007 0.00016
Nd4 -0.00034 -0.00026 0.00012
Nd5 -0.00020 0.00023 -0.00005
Nd6 0.00005 -0.00027 0.00000
Nd7 -0.00008 0.00001 -0.00017
Nd8 -0.00002 0.00032 0.00025
Tb1 0.00009 0.00001 -0.00006
Tb2 -0.00037 -0.00045 0.00013
Tb3 0.00040 -0.00001 -0.00020
Tb4 0.00040 0.00044 -0.00092

Zr1 moved by 0.00000 0.01091 0.01029; energy -135916.237770
Zr1 0.00111 -0.07898 -0.05431
Zr2 0.00806 0.00322 0.02145
Zr3 -0.00001 0.00040 -0.00012
Zr4 -0.00944 0.02976 0.00379
Zr5 0.00057 -0.00229 -0.00713
Zr6 -0.00165 -0.00235 -0.00503
Zr7 -0.00076 0.01305 0.00956
Zr8 0.00936 0.02797 0.00357
Zr9 -0.00009 0.00019 0.00131
Zr10 -0.00722 0.00137 0.02070
Zr11 0.00451 0.00392 0.00385
Zr12 -0.00414 0.00388 0.00178
Nd1 -0.00005 -0.00008 -0.00005
Nd2 0.00000 -0.00002 -0.00009
Nd3 -0.00014 -0.00015 -0.00015
Nd4 0.00014 -0.00009 -0.00012
Nd5 0.00005 0.00001 0.00006
Nd6 0.00017 -0.00006 0.00001
Nd7 0.00022 0.00022 0.00017
Nd8 -0.00021 0.00000 -0.00024
Tb1 -0.00027 -0.00041 0.00005
Tb2 0.00059 -0.00001 -0.00016
Tb3 -0.00063 0.00042 0.00022
Tb4 -0.00017 0.00001 0.00090

Zr1 moved by -0.01500 0.00000 0.00000; energy -135916.237666
Zr1 0.10041 -0.00120 0.00000
Zr2 -0.01884 -0.01069 0.00000
Zr3 -0.00181 -0.00061 0.00000
Zr4 -0.01715 -0.00778 0.00000
Zr5 0.00679 0.00157 0.00000
Zr6 0.00342 0.00091 0.00000
Zr7 0.00976 -0.00132 0.00000
Zr8 -0.01712 0.01285 0.00000
Zr9 0.00034 0.00025 0.00000
Zr10 -0.01817 0.00970 0.00000
Zr11 -0.02893 0.00560 0.00000
Zr12 -0.01862 -0.00665 0.00000
Nd1 -0.00024 -0.00020 0.00000
Nd2 0.00009 0.00022 0.00000
Nd3 0.00002 0.00005 0.00000
Nd4 -0.00070 -0.00040 0.00000
Nd5 0.00025 -0.00006 0.00000
Nd6 -0.00001 0.00002 0.00000
Nd7 -0.00015 0.00008 0.00000
Nd8 0.00011 0.00021 0.00000
Tb1 -0.00006 -0.00065 0.00000
Tb2 0.00329 -0.00227 0.00000
Tb3 -0.00192 0.00054 0.00000
Tb4 -0.00075 -0.00017 0.00000

Zr1 moved by 0.01500 0.00000 0.00000; energy -135916.237897
Zr1 -0.10002 0.00144 0.00000
Zr2 0.01876 0.01061 0.00000
Zr3 0.00157 -0.00045 0.00000
Zr4 0.01692 0.00805 0.00000
Zr5 -0.00625 -0.00055 0.00000
Zr6 -0.00340 -0.00129 0.00000
Zr7 -0.00942 0.00128 0.00000
Zr8 0.01688 -0.01279 0.00000
Zr9 -0.00064 0.00075 0.00000
Zr10 0.01775 -0.01000 0.00000
Zr11 0.02801 -0.00661 0.00000
Zr12 0.01972 0.00697 0.00000
Nd1 0.00009 -0.00003 0.00000
Nd2 0.00014 0.00012 0.00000
Nd3 0.00011 -0.00027 0.00000
Nd4 0.00050 0.00006 0.00000
Nd5 -0.00041 0.00028 0.00000
Nd6 0.00024 -0.00034 0.00000
Nd7 0.00029 0.00015 0.00000
Nd8 -0.00031 0.00012 0.00000
Tb1 -0.00012 0.00017 0.00000
Tb2 -0.00311 0.00184 0.00000
Tb3 0.00178 -0.00010 0.00000
Tb4 0.00090 0.00059 0.00000

Zr3 moved by 0.00000 -0.01091 -0.01029; energy -135916.237865
Zr1 0.00020 -0.00089 0.00012
Zr2 0.00058 0.00277 0.00724
Zr3 -0.00366 0.07854 0.04704
Zr4 0.00045 -0.00014 0.00084
Zr5 0.00020 0.00062 0.00149
Zr6 0.00257 -0.00241 -0.02141
Zr7 0.00038 0.00018 -0.00132
Zr8 -0.00468 -0.00435 -0.00393
Zr9 0.00304 -0.01684 0.00102
Zr10 -0.00006 0.00037 -0.00143
Zr11 -0.00014 -0.00108 -0.00099
Zr12 0.00664 -0.03500 -0.00497
Nd1 -0.00083 -0.00019 0.00048
Nd2 -0.00015 -0.00053 0.00126
Nd3 0.00007 0.00007 0.00002
Nd4 0.00005 0.00012 -0.00005
Nd5 0.00011 0.00061 -0.00052
Nd6 0.00191 -0.00099 -0.00038
Nd7 0.00015 -0.00017 -0.00007
Nd8 -0.00024 0.00004 0.00009
Tb1 -0.00509 -0.00349 -0.02240
Tb2 0.00000 -0.00016 -0.00029
Tb3 -0.00159 -0.01724 -0.00188
Tb4 0.00012 0.00015 0.00004

Zr3 moved by 0.00000 0.01091 0.01029; energy -135916.237865
Zr1 0.00032 0.00096 -0.00013
Zr2 -0.00097 -0.00283 -0.00718
Zr3 0.00375 -0.07898 -0.04668
Zr4 -0.00054 0.00053 -0.00085
Zr5 0.00012 0.00045 -0.00152
Zr6 -0.00325 0.00246 0.02229
Zr7 0.00001 -0.00036 0.00132
Zr8 0.00420 0.00452 0.00385
Zr9 -0.00339 0.01695 -0.00247
Zr10 -0.00017 -0.00075 0.00145
Zr11 0.00052 0.00000 0.00102
Zr12 -0.00724 0.03509 0.00491
Nd1 0.00068 0.00000 -0.00047
Nd2 0.00022 0.00081 -0.00133
Nd3 0.00006 -0.00032 -0.00002
Nd4 -0.00028 -0.00046 0.00006
Nd5 -0.00022 -0.00040 0.00052
Nd6 -0.00164 0.00064 0.00040
Nd7 0.00001 0.00041 0.00007
Nd8 0.00001 0.00031 -0.00009
Tb1 0.00583 0.00329 0.02277
Tb2 0.00017 -0.00022 0.00029
Tb3 0.00171 0.01767 0.00184
Tb4 0.00007 0.00023 -0.00004

Zr3 moved by -0.01500 0.00000 0.00000; energy -135916.237726
Zr1 -0.00158 -0.00019 0.00000
Zr2 0.00648 -0.00053 0.00000
Zr3 0.09766 -0.00557 0.00000
Zr4 -0.00329 0.00031 0.00000
Zr5 0.00100 0.00059 0.00000
Zr6 -0.01850 0.00789 0.00000
Zr7 0.00059 0.00003 0.00000
Zr8 -0.02940 0.00592 0.00000
Zr9 -0.00367 -0.00391 0.00000
Zr10 -0.00100 -0.00029 0.00000
Zr11 -0.00006 -0.00008 0.00000
Zr12 -0.01392 -0.00951 0.00000
Nd1 -0.00026 0.00081 0.00000
Nd2 -0.00198 -0.00242 0.00000
Nd3 -0.00020 -0.00045 0.00000
Nd4 -0.00044 -0.00014 0.00000
Nd5 -0.00006 0.00027 0.00000
Nd6 0.00363 -0.00099 0.00000
Nd7 0.00014 -0.00015 0.00000
Nd8 0.00020 0.00013 0.00000
Tb1 -0.01931 -0.00455 0.00000
Tb2 0.00006 -0.00054 0.00000
Tb3 -0.01666 0.01305 0.00000
Tb4 0.00055 0.00032 0.00000

Zr3 moved by 0.01500 0.00000 0.00000; energy -135916.237884
Zr1 0.00180 0.00033 0.00000
Zr2 -0.00655 0.00053 0.00000
Zr3 -0.09616 0.00461 0.00000
Zr4 0.00299 0.00011 0.00000
Zr5 -0.00056 0.00048 0.00000
Zr6 0.01891 -0.00835 0.00000
Zr7 -0.00039 -0.00023 0.00000
Zr8 0.02754 -0.00582 0.00000
Zr9 0.00304 0.00492 0.00000
Zr10 0.00069 -0.00014 0.00000
Zr11 0.00051 -0.00099 0.00000
Zr12 0.01411 0.01033 0.00000
Nd1 0.00012 -0.00105 0.00000
Nd2 0.00203 0.00280 0.00000
Nd3 0.00032 0.00023 0.00000
Nd4 0.00022 -0.00021 0.00000
Nd5 -0.00003 -0.00006 0.00000
Nd6 -0.00347 0.00068 0.00000
Nd7 0.00000 0.00039 0.00000
Nd8 -0.00043 0.00021 0.00000
Tb1 0.01899 0.00413 0.00000
Tb2 0.00017 0.00014 0.00000
Tb3 0.01651 -0.01310 0.00000
Tb4 -0.00036 0.00006 0.00000

Zr4 moved by 0.00000 -0.01091 -0.01029; energy -135916.237755
Zr1 -0.00531 -0.02953 -0.00376
Zr2 0.00060 0.00206 0.00509
Zr3 -0.00013 -0.00087 0.00084
Zr4 0.00168 0.08412 0.06319
Zr5 0.00564 -0.00163 -0.02143
Zr6 -0.00163 -0.00106 -0.00056
Zr7 -0.00652 -0.00109 -0.02005
Zr8 0.00474 -0.00357 -0.00176
Zr9 -0.00012 0.00110 -0.00144
Zr10 0.00024 -0.01481 -0.01706
Zr11 0.00717 -0.03550 -0.00490
Zr12 -0.00003 -0.00024 -0.00026
Nd1 -0.00013 -0.00019 0.00010
Nd2 0.00021 0.00036 0.00010
Nd3 -0.00009 -0.00011 0.00044
Nd4 0.00040 0.00061 -0.00162
Nd5 -0.00020 0.00016 -0.00015
Nd6 0.00029 -0.00037 -0.00011
Nd7 -0.00003 -0.00014 -0.00034
Nd8 0.00021 0.00035 0.00096
Tb1 -0.00020 -0.00016 0.00011
Tb2 -0.00199 0.00064 0.00222
Tb3 0.00017 0.00018 0.00014
Tb4 -0.00499 -0.00032 0.00024

Zr4 moved by 0.00000 0.01091 0.01029; energy -135916.237750
Zr1 0.00621 0.02952 0.00381
Zr2 -0.00100 -0.00220 -0.00502
Zr3 -0.00027 -0.00019 -0.00085
Zr4 -0.00186 -0.08344 -0.06326
Zr5 -0.00617 0.00324 0.02228
Zr6 0.00174 0.00059 0.00053
Zr7 0.00781 0.00150 0.02070
Zr8 -0.00517 0.00373 0.00177
Zr9 -0.00022 -0.00002 0.00144
Zr10 -0.00034 0.01321 0.01550
Zr11 -0.00727 0.03461 0.00497
Zr12 0.00014 0.00060 0.00027
Nd1 -0.00001 -0.00006 -0.00009
Nd2 0.00002 -0.00002 -0.00011
Nd3 0.00025 -0.00012 -0.00043
Nd4 -0.00062 -0.00093 0.00161
Nd5 0.00003 0.00009 0.00015
Nd6 -0.00006 0.00002 0.00011
Nd7 0.00016 0.00036 0.00033
Nd8 -0.00040 -0.00003 -0.00096
Tb1 0.00001 -0.00025 -0.00011
Tb2 0.00225 -0.00116 -0.00217
Tb3 -0.00036 0.00023 -0.00013
Tb4 0.00513 0.00072 -0.00033

Zr4 moved by -0.01500 0.00000 0.00000; energy -135916.237762
Zr1 -0.01671 0.01259 0.00000
Zr2 0.00315 0.00226 0.00000
Zr3 -0.00331 0.00013 0.00000
Zr4 0.08932 0.00283 0.00000
Zr5 -0.01829 0.00445 0.00000
Zr6 0.00222 -0.00253 0.00000
Zr7 -0.01766 -0.00924 0.00000
Zr8 -0.01880 -0.00567 0.00000
Zr9 -0.00100 0.00044 0.00000
Zr10 0.00853 -0.00061 0.00000
Zr11 -0.01369 -0.00999 0.00000
Zr12 0.00067 0.00034 0.00000
Nd1 0.00008 -0.00001 0.00000
Nd2 -0.00003 0.00029 0.00000
Nd3 0.00033 0.00002 0.00000
Nd4 -0.00085 -0.00121 0.00000
Nd5 -0.00012 -0.00017 0.00000
Nd6 0.00022 -0.00021 0.00000
Nd7 -0.00009 0.00062 0.00000
Nd8 0.00055 0.00009 0.00000
Tb1 -0.00080 -0.00058 0.00000
Tb2 0.00465 0.00362 0.00000
Tb3 -0.00049 0.00015 0.00000
Tb4 -0.01786 0.00240 0.00000

Zr4 moved by 0.01500 0.00000 0.00000; energy -135916.237949
Zr1 0.01736 -0.01259 0.00000
Zr2 -0.00368 -0.00241 0.00000
Zr3 0.00297 -0.00122 0.00000
Zr4 -0.09089 -0.00204 0.00000
Zr5 0.01912 -0.00353 0.00000
Zr6 -0.00199 0.00210 0.00000
Zr7 0.01826 0.00909 0.00000
Zr8 0.01954 0.00579 0.00000
Zr9 0.00069 0.00059 0.00000
Zr10 -0.00879 0.00018 0.00000
Zr11 0.01434 0.00906 0.00000
Zr12 -0.00039 0.00009 0.00000
Nd1 -0.00020 -0.00020 0.00000
Nd2 0.00025 0.00004 0.00000
Nd3 -0.00016 -0.00025 0.00000
Nd4 0.00064 0.00084 0.00000
Nd5 -0.00005 0.00040 0.00000
Nd6 0.00000 -0.00012 0.00000
Nd7 0.00023 -0.00041 0.00000
Nd8 -0.00077 0.00029 0.00000
Tb1 0.00057 0.00016 0.00000
Tb2 -0.00434 -0.00396 0.00000
Tb3 0.00031 0.00026 0.00000
Tb4 0.01699 -0.00216 0.00000

Nd1 moved by 0.00000 -0.01091 -0.01029; energy -135916.238310
Zr1 0.00015 0.00002 0.00006
Zr2 -0.00023 -0.00017 -0.00017
Zr3 0.00053 -0.00063 0.00046
Zr4 -0.00001 0.00013 0.00009
Zr5 -0.00003 0.00024 -0.00007
Zr6 0.00045 -0.00045 -0.00032
Zr7 0.00033 0.00005 -0.00006
Zr8 -0.00033 0.00010 0.00015
Zr9 -0.00028 0.00103 -0.00051
Zr10 0.00013 -0.00016 -0.00014
Zr11 0.00041 -0.00033 0.00002
Zr12 -0.00001 0.00021 0.00043
Nd1 0.00052 0.02800 0.02945
Nd2 -0.00080 -0.00663 -0.00515
Nd3 -0.00010 -0.00486 -0.00593
Nd4 0.00029 -0.00031 -0.00063
Nd5 -0.00018 -0.00809 -0.00559
Nd6 0.00032 -0.00513 -0.00859
Nd7 -0.00022 -0.00394 -0.00582
Nd8 -0.00003 0.00066 0.00150
Tb1 -0.00029 0.00050 0.00084
Tb2 -0.00048 0.00015 0.00010
Tb3 -0.00006 -0.00047 -0.00042
Tb4 -0.00009 0.00008 0.00031

Nd1 moved by 0.00000 0.01091 0.01029; energy -135916.238147
Zr1 0.00027 0.00010 -0.00004
Zr2 -0.00018 0.00004 0.00016
Zr3 -0.00083 -0.00044 -0.00048
Zr4 -0.00014 0.00026 -0.00010
Zr5 0.00036 0.00082 0.00007
Zr6 -0.00030 0.00006 0.00035
Zr7 0.00008 -0.00017 0.00005
Zr8 -0.00009 0.00002 -0.00015
Zr9 -0.00004 0.00002 0.00052
Zr10 -0.00028 -0.00023 0.00015
Zr11 -0.00009 -0.00072 -0.00002
Zr12 0.00018 0.00019 -0.00045
Nd1 -0.00051 -0.02812 -0.02929
Nd2 0.00093 0.00685 0.00527
Nd3 0.00016 0.00462 0.00594
Nd4 -0.00044 -0.00003 0.00063
Nd5 0.00008 0.00825 0.00546
Nd6 -0.00015 0.00488 0.00846
Nd7 0.00030 0.00414 0.00580
Nd8 -0.00018 -0.00030 -0.00150
Tb1 0.00014 -0.00092 -0.00083
Tb2 0.00063 -0.00056 -0.00009
Tb3 -0.00013 0.00093 0.00041
Tb4 0.00024 0.00033 -0.00032

Nd1 moved by -0.01500 0.00000 0.00000; energy -135916.238377
Zr1 0.00003 0.00004 0.00000
Zr2 -0.00043 -0.00027 0.00000
Zr3 -0.00035 -0.00157 0.00000
Zr4 0.00006 0.00011 0.00000
Zr5 0.00023 0.00062 0.00000
Zr6 -0.00009 -0.00032 0.00000
Zr7 0.00053 0.00011 0.00000
Zr8 -0.00024 -0.00023 0.00000
Zr9 -0.00018 0.00029 0.00000
Zr10 -0.00010 -0.00003 0.00000
Zr11 -0.00010 -0.00054 0.00000
Zr12 0.00033 0.00041 0.00000
Nd1 0.04519 0.00067 0.00000
Nd2 -0.01248 -0.00062 0.00000
Nd3 -0.00774 0.00007 0.00000
Nd4 -0.00447 -0.00016 0.00000
Nd5 -0.00162 0.00025 0.00000
Nd6 -0.01179 -0.00045 0.00000
Nd7 -0.01057 -0.00026 0.00000
Nd8 0.00318 0.00012 0.00000
Tb1 0.00412 -0.00036 0.00000
Tb2 0.00052 -0.00102 0.00000
Tb3 -0.00414 0.00249 0.00000
Tb4 0.00013 0.00067 0.00000

Nd1 moved by 0.01500 0.00000 0.00000; energy -135916.238003
Zr1 0.00037 0.00008 0.00000
Zr2 0.00001 0.00015 0.00000
Zr3 0.00002 0.00051 0.00000
Zr4 -0.00022 0.00028 0.00000
Zr5 0.00009 0.00043 0.00000
Zr6 0.00024 -0.00007 0.00000
Zr7 -0.00013 -0.00024 0.00000
Zr8 -0.00016 0.00036 0.00000
Zr9 -0.00016 0.00075 0.00000
Zr10 -0.00003 -0.00035 0.00000
Zr11 0.00042 -0.00053 0.00000
Zr12 -0.00016 -0.00003 0.00000
Nd1 -0.04510 -0.00074 0.00000
Nd2 0.01219 0.00093 0.00000
Nd3 0.00792 -0.00030 0.00000
Nd4 0.00433 -0.00019 0.00000
Nd5 0.00167 -0.00010 0.00000
Nd6 0.01181 0.00010 0.00000
Nd7 0.01069 0.00046 0.00000
Nd8 -0.00334 0.00022 0.00000
Tb1 -0.00420 -0.00006 0.00000
Tb2 -0.00035 0.00064 0.00000
Tb3 0.00402 -0.00203 0.00000
Tb4 0.00005 -0.00025 0.00000

Nd2 moved by 0.00000 -0.01091 -0.01029; energy -135916.238152
Zr1 0.00024 0.00025 0.00009
Zr2 -0.00038 -0.00015 0.00012
Zr3 -0.00203 -0.00118 0.00130
Zr4 0.00001 0.00038 0.00010
Zr5 0.00020 0.00083 -0.00006
Zr6 -0.00066 0.00058 -0.00162
Zr7 0.00007 -0.00017 0.00000
Zr8 -0.00024 0.00022 0.00025
Zr9 0.00043 -0.00035 -0.00038
Zr10 -0.00005 -0.00039 -0.00011
Zr11 0.00020 -0.00067 0.00009
Zr12 0.00015 0.00039 0.00095
Nd1 -0.00058 -0.00678 -0.00526
Nd2 0.00281 0.02887 0.03024
Nd3 0.00008 0.00038 0.00150
Nd4 -0.00021 -0.00042 -0.00033
Nd5 0.00017 -0.00494 -0.00849
Nd6 0.00018 -0.00968 -0.00757
Nd7 0.00009 -0.00005 -0.00064
Nd8 -0.00035 -0.00003 0.00047
Tb1 -0.00082 -0.00745 -0.00145
Tb2 0.00025 -0.00002 -0.00009
Tb3 0.00045 0.00029 -0.00909
Tb4 0.00000 0.00009 -0.00003

Nd2 moved by 0.00000 0.01091 0.01029; energy -135916.238290
Zr1 0.00017 -0.00013 -0.00009
Zr2 -0.00004 0.00003 -0.00012
Zr3 0.00176 0.00015 -0.00130
Zr4 -0.00018 0.00001 -0.00011
Zr5 0.00014 0.00024 0.00006
Zr6 0.00083 -0.00096 0.00161
Zr7 0.00034 0.00004 0.00000
Zr8 -0.00017 -0.00010 -0.00024
Zr9 -0.00079 0.00129 0.00040
Zr10 -0.00011 0.00000 0.00012
Zr11 0.00014 -0.00040 -0.00009
Zr12 0.00001 0.00002 -0.00097
Nd1 0.00055 0.00669 0.00517
Nd2 -0.00271 -0.02863 -0.03023
Nd3 0.00000 -0.00058 -0.00150
Nd4 0.00001 0.00013 0.00032
Nd5 -0.00022 0.00508 0.00856
Nd6 -0.00002 0.00938 0.00766
Nd7 0.00006 0.00022 0.00062
Nd8 0.00014 0.00034 -0.00046
Tb1 0.00066 0.00701 0.00139
Tb2 -0.00009 -0.00039 0.00010
Tb3 -0.00064 0.00022 0.00908
Tb4 0.00016 0.00032 0.00002

Nd2 moved by -0.01500 0.00000 0.00000; energy -135916.238016
Zr1 0.00018 0.00023 0.00000
Zr2 -0.00082 -0.00038 0.00000
Zr3 -0.00214 -0.00078 0.00000
Zr4 -0.00022 0.00033 0.00000
Zr5 -0.00015 0.00076 0.00000
Zr6 -0.00067 0.00050 0.00000
Zr7 0.00008 0.00002 0.00000
Zr8 0.00000 -0.00007 0.00000
Zr9 0.00336 -0.00194 0.00000
Zr10 0.00003 -0.00044 0.00000
Zr11 0.00049 -0.00035 0.00000
Zr12 0.00073 -0.00022 0.00000
Nd1 -0.01217 -0.00126 0.00000
Nd2 0.04552 0.00392 0.00000
Nd3 0.00325 -0.00022 0.00000
Nd4 0.00093 -0.00032 0.00000
Nd5 -0.01177 -0.00022 0.00000
Nd6 0.00085 -0.00028 0.00000
Nd7 -0.00437 0.00062 0.00000
Nd8 -0.00030 0.00050 0.00000
Tb1 -0.00807 0.00390 0.00000
Tb2 0.00097 -0.00019 0.00000
Tb3 -0.01449 -0.00372 0.00000
Tb4 -0.00122 -0.00037 0.00000

Nd2 moved by 0.01500 0.00000 0.00000; energy -135916.238364
Zr1 0.00023 -0.00011 0.00000
Zr2 0.00039 0.00028 0.00000
Zr3 0.00186 -0.00027 0.00000
Zr4 0.00006 0.00007 0.00000
Zr5 0.00051 0.00030 0.00000
Zr6 0.00082 -0.00091 0.00000
Zr7 0.00033 -0.00015 0.00000
Zr8 -0.00041 0.00019 0.00000
Zr9 -0.00374 0.00294 0.00000
Zr10 -0.00019 0.00004 0.00000
Zr11 -0.00014 -0.00071 0.00000
Zr12 -0.00059 0.00062 0.00000
Nd1 0.01250 0.00111 0.00000
Nd2 -0.04557 -0.00366 0.00000
Nd3 -0.00325 -0.00001 0.00000
Nd4 -0.00112 -0.00001 0.00000
Nd5 0.01183 0.00042 0.00000
Nd6 -0.00071 -0.00001 0.00000
Nd7 0.00443 -0.00039 0.00000
Nd8 0.00016 -0.00018 0.00000
Tb1 0.00780 -0.00420 0.00000
Tb2 -0.00081 -0.00021 0.00000
Tb3 0.01426 0.00407 0.00000
Tb4 0.00137 0.00077 0.00000

Tb1 moved by 0.00000 -0.01091 -0.01029; energy -135916.238114
Zr1 -0.00010 0.00026 -0.00006
Zr2 -0.00048 0.00018 -0.00091
Zr3 -0.00345 -0.00390 -0.02280
Zr4 -0.00035 0.00025 0.00011
Zr5 0.00026 0.00049 0.00003
Zr6 0.00172 -0.00070 0.00033
Zr7 -0.00003 -0.00027 -0.00020
Zr8 0.00131 -0.00017 0.00014
Zr9 -0.00981 -0.01694 -0.00179
Zr10 -0.00004 -0.00022 0.00014
Zr11 0.00042 -0.00050 -0.00028
Zr12 -0.00270 0.00112 0.00216
Nd1 -0.00018 0.00060 0.00084
Nd2 0.00304 -0.00702 -0.00143
Nd3 0.00066 0.00025 0.00009
Nd4 -0.00052 -0.00029 -0.00003
Nd5 -0.00169 -0.00059 -0.00041
Nd6 0.00291 -0.00015 -0.00905
Nd7 0.00039 -0.00001 0.00031
Nd8 -0.00011 0.00036 -0.00009
Tb1 0.00827 0.03725 0.04553
Tb2 0.00019 0.00011 -0.00016
Tb3 0.00007 -0.00992 -0.01292
Tb4 0.00023 -0.00017 0.00046

Tb1 moved by 0.00000 0.01091 0.01029; energy -135916.238076
Zr1 0.00050 -0.00015 0.00006
Zr2 0.00008 -0.00025 0.00090
Zr3 0.00286 0.00288 0.02237
Zr4 0.00019 0.00016 -0.00011
Zr5 0.00008 0.00057 -0.00005
Zr6 -0.00161 0.00034 -0.00023
Zr7 0.00043 0.00016 0.00022
Zr8 -0.00168 0.00026 -0.00015
Zr9 0.00921 0.01796 0.00192
Zr10 -0.00012 -0.00017 -0.00013
Zr11 -0.00008 -0.00056 0.00029
Zr12 0.00282 -0.00067 -0.00224
Nd1 0.00004 -0.00082 -0.00084
Nd2 -0.00285 0.00744 0.00141
Nd3 -0.00055 -0.00046 -0.00009
Nd4 0.00031 -0.00006 0.00003
Nd5 0.00160 0.00081 0.00041
Nd6 -0.00276 -0.00022 0.00912
Nd7 -0.00028 0.00024 -0.00031
Nd8 -0.00010 -0.00002 0.00009
Tb1 -0.00784 -0.03797 -0.04574
Tb2 -0.00002 -0.00052 0.00016
Tb3 -0.00017 0.01048 0.01337
Tb4 -0.00007 0.00059 -0.00045

Tb1 moved by -0.01500 0.00000 0.00000; energy -135916.238025
Zr1 0.00021 0.00031 0.00000
Zr2 -0.00104 0.00035 0.00000
Zr3 -0.01943 -0.00803 0.00000
Zr4 -0.00077 0.00006 0.00000
Zr5 0.00063 0.00057 0.00000
Zr6 -0.01784 -0.00719 0.00000
Zr7 -0.00167 -0.00078 0.00000
Zr8 0.00300 0.00074 0.00000
Zr9 -0.01687 0.00269 0.00000
Zr10 -0.00049 -0.00057 0.00000
Zr11 0.00013 -0.00041 0.00000
Zr12 0.00469 0.00311 0.00000
Nd1 0.00408 -0.00041 0.00000
Nd2 -0.00779 -0.00081 0.00000
Nd3 0.00049 0.00064 0.00000
Nd4 -0.00139 -0.00028 0.00000
Nd5 -0.00412 0.00007 0.00000
Nd6 -0.01425 -0.00096 0.00000
Nd7 0.00008 -0.00010 0.00000
Nd8 0.00079 -0.00007 0.00000
Tb1 0.07472 0.01097 0.00000
Tb2 0.00015 -0.00034 0.00000
Tb3 -0.00357 0.00004 0.00000
Tb4 0.00027 0.00041 0.00000

Tb1 moved by 0.01500 0.00000 0.00000; energy -135916.237931
Zr1 0.00016 -0.00018 0.00000
Zr2 0.00062 -0.00044 0.00000
Zr3 0.01889 0.00699 0.00000
Zr4 0.00060 0.00035 0.00000
Zr5 -0.00028 0.00050 0.00000
Zr6 0.01700 0.00672 0.00000
Zr7 0.00202 0.00063 0.00000
Zr8 -0.00341 -0.00057 0.00000
Zr9 0.01631 -0.00186 0.00000
Zr10 0.00030 0.00017 0.00000
Zr11 0.00023 -0.00065 0.00000
Zr12 -0.00431 -0.00272 0.00000
Nd1 -0.00423 0.00018 0.00000
Nd2 0.00808 0.00123 0.00000
Nd3 -0.00038 -0.00088 0.00000
Nd4 0.00120 -0.00006 0.00000
Nd5 0.00406 0.00017 0.00000
Nd6 0.01450 0.00055 0.00000
Nd7 0.00000 0.00034 0.00000
Nd8 -0.00100 0.00040 0.00000
Tb1 -0.07368 -0.01118 0.00000
Tb2 0.00003 -0.00005 0.00000
Tb3 0.00338 0.00037 0.00000
Tb4 -0.00009 0.00000 0.00000
```

The force constants are Φ(iα, jβ) = −ΔF(jβ)/Δu(iα), with the forces at rest taken off. In the first cell the force on Zr1 changes by -0.09484 eV/Å along its shift, so its spring that way is 0.09484/0.015 = 6.322 eV/Å² from this one sense. The two senses are averaged, and symmetry supplies the other atoms.

An exact Φ is symmetric, and each row sums to zero over the atoms, since moving the whole crystal costs nothing. The raw one is asymmetric by 6.6e-05 eV/Å² in root mean square and 0.00055 at most, and its sums miss zero by up to 0.00015. Both faults were taken out. That repair, weighted by the masses and applied to a mode's eigenvector, measures the mode's noise, which is taken as no less than the root-mean-square asymmetry divided by the mode's mean mass, weighted by the squared displacements. For the lowest mode its size is 3.05e-06 eV/Å²/amu, which is worth 521.47 × √3.05e-06 = 0.9 cm⁻¹. A mode whose frequency is under its own noise can't be told from zero.

Each site's own block of Φ gives the springs that hold it when all other atoms stand still, and the frequencies at which it would rattle alone:

| Site | Atoms | Principal springs (eV/Å²) | Lone frequencies (cm⁻¹) |
| --- | --- | --- | --- |
| Zr1 | 4 | 5.28 6.67 7.26 | 125 141 147 |
| Zr3 | 4 | 4.55 6.33 7.35 | 117 137 148 |
| Zr4 | 4 | 5.99 6.14 7.69 | 134 135 151 |
| Nd1 | 4 | 2.57 2.85 3.01 | 70 73 75 |
| Nd2 | 4 | 2.51 2.94 3.16 | 69 74 77 |
| Tb1 | 4 | 3.14 4.43 5.25 | 73 87 95 |

## The modes

Dividing Φ by the square roots of the two masses gives the dynamical matrix, whose eigenvalues are the squared frequencies. Three are the crystal's rigid translations, which leaves 69 optical modes. The matrix was first split by the point group's representations, so that each mode has a label however close two frequencies lie. By symmetry the optical modes are 12Ag + 12B1g + 6B2g + 6B3g, allowed in Raman spectra alone; 5B1u + 11B2u + 11B3u, allowed in infrared spectra alone; 6Au, allowed in neither.

For the highest mode the eigenvalue is 0.1543 eV/Å²/amu, and 521.47 × √0.1543 = 204.9 cm⁻¹. The number of atoms that take part is the inverse of the sum of the squares of their shares of the kinetic energy.

| Mode | cm⁻¹ | THz | Symmetry | Allowed in | Atoms taking part | Kinetic energy and motion |
| --- | --- | --- | --- | --- | --- | --- |
| 1 | 26.1 | 0.78 | B2u | infrared | 15.8 | Nd 59%, Zr 36% |
| 2 | 28.0 | 0.84 | B2g | Raman | 13.8 | Tb 42%, Nd 35%, Zr 23% |
| 3 | 28.2 | 0.85 | B1u | infrared | 15.3 | Nd 56%, Zr 41% |
| 4 | 30.7 | 0.92 | B1g | Raman | 12.9 | Nd 45%, Tb 41% |
| 5 | 35.7 | 1.07 | B3u | infrared | 16.7 | Nd 56%, Zr 37% |
| 6 | 44.4 | 1.33 | Ag | Raman | 11.0 | Nd 60%, Tb 34% |
| 7 | 50.9 | 1.53 | B1g | Raman | 16.4 | Nd 56%, Tb 26%, Zr 18% |
| 8 | 54.2 | 1.63 | B2g | Raman | 15.9 | Nd 62%, Zr 29% |
| 9 | 56.6 | 1.70 | B1u | infrared | 13.8 | Tb 41%, Zr 38%, Nd 21% |
| 10 | 57.2 | 1.72 | B2u | infrared | 12.4 | Tb 51%, Zr 28%, Nd 21% |
| 11 | 64.8 | 1.94 | B2u | infrared | 9.9 | Nd 89% |
| 12 | 66.1 | 1.98 | Au | silent | 16.2 | Zr 58%, Tb 31% |
| 13 | 67.6 | 2.03 | B3u | infrared | 10.6 | Tb 52%, Nd 45% |
| 14 | 67.7 | 2.03 | B3g | Raman | 12.5 | Tb 41%, Zr 38%, Nd 21% |
| 15 | 68.5 | 2.05 | Ag | Raman | 13.1 | Tb 44%, Nd 30%, Zr 26% |
| 16 | 68.6 | 2.06 | B1g | Raman | 7.0 | Nd 98% |
| 17 | 70.4 | 2.11 | B2u | infrared | 11.4 | Nd 81% |
| 18 | 75.4 | 2.26 | B1g | Raman | 11.2 | Nd 50%, Tb 38% |
| 19 | 76.0 | 2.28 | Ag | Raman | 14.9 | Nd 51%, Tb 36% |
| 20 | 76.0 | 2.28 | B3g | Raman | 7.3 | Nd 89% |
| 21 | 77.9 | 2.34 | Ag | Raman | 4.8 | Nd 100% |
| 22 | 78.3 | 2.35 | B3u | infrared | 6.2 | Nd 96% |
| 23 | 78.8 | 2.36 | B1u | infrared | 9.9 | Nd 80% |
| 24 | 79.3 | 2.38 | Au | silent | 6.6 | Nd 98% |
| 25 | 79.5 | 2.38 | B2u | infrared | 13.9 | Nd 68%, Zr 21% |
| 26 | 79.8 | 2.39 | B1g | Raman | 19.5 | Zr 49%, Nd 35%, Tb 16% |
| 27 | 81.5 | 2.44 | B1g | Raman | 12.6 | Nd 77% |
| 28 | 81.6 | 2.45 | B2g | Raman | 14.0 | Zr 56%, Tb 30% |
| 29 | 82.3 | 2.47 | Au | silent | 10.4 | Nd 80%, Zr 19% |
| 30 | 84.5 | 2.53 | B3u | infrared | 10.2 | Nd 83% |
| 31 | 87.1 | 2.61 | Ag | Raman | 9.7 | Nd 63%, Tb 28% |
| 32 | 87.3 | 2.62 | B2u | infrared | 20.4 | Nd 38%, Zr 33%, Tb 29% |
| 33 | 89.3 | 2.68 | B3g | Raman | 9.0 | Nd 87% |
| 34 | 90.0 | 2.70 | B1g | Raman | 20.3 | Zr 37%, Nd 36%, Tb 27% |
| 35 | 91.4 | 2.74 | B3u | infrared | 11.0 | Tb 48%, Nd 45% |
| 36 | 92.1 | 2.76 | B2g | Raman | 9.2 | Nd 89% |
| 37 | 92.6 | 2.78 | Ag | Raman | 16.3 | Zr 72%, Nd 21% |
| 38 | 101.4 | 3.04 | B3u | infrared | 13.4 | Tb 43%, Nd 35%, Zr 23% |
| 39 | 101.8 | 3.05 | Au | silent | 10.4 | Tb 53%, Zr 37% |
| 40 | 101.9 | 3.06 | B2u | infrared | 12.3 | Zr 52%, Tb 44% |
| 41 | 103.1 | 3.09 | Ag | Raman | 13.0 | Nd 75% |
| 42 | 104.2 | 3.12 | B1u | infrared | 16.7 | Zr 75%, Tb 23% |
| 43 | 111.1 | 3.33 | B1g | Raman | 15.1 | Zr 76%, Tb 23% |
| 44 | 116.2 | 3.48 | B3g | Raman | 11.1 | Tb 51%, Zr 47% |
| 45 | 122.0 | 3.66 | B3u | infrared | 11.7 | Zr 92% |
| 46 | 122.6 | 3.68 | B2u | infrared | 12.8 | Zr 92% |
| 47 | 123.2 | 3.69 | Ag | Raman | 13.1 | Zr 74%, Tb 26% |
| 48 | 129.1 | 3.87 | B1g | Raman | 9.4 | Zr 84% |
| 49 | 129.4 | 3.88 | B2g | Raman | 10.2 | Zr 89% |
| 50 | 136.9 | 4.10 | Au | silent | 9.1 | Zr 84%, Tb 16% |
| 51 | 140.6 | 4.22 | B2u | infrared | 9.2 | Zr 93% |
| 52 | 145.9 | 4.37 | Ag | Raman | 11.1 | Zr 92% |
| 53 | 148.8 | 4.46 | B3u | infrared | 12.2 | Zr 97% |
| 54 | 154.6 | 4.63 | B3g | Raman | 9.7 | Zr 98% |
| 55 | 154.8 | 4.64 | B1u | infrared | 10.0 | Zr 95% |
| 56 | 156.2 | 4.68 | B1g | Raman | 11.0 | Zr 97% |
| 57 | 157.0 | 4.71 | B3u | infrared | 8.6 | Zr 93% |
| 58 | 161.9 | 4.85 | B2u | infrared | 9.2 | Zr 99% |
| 59 | 162.2 | 4.86 | Ag | Raman | 9.7 | Zr 100% |
| 60 | 163.2 | 4.89 | B3g | Raman | 8.0 | Zr 100% |
| 61 | 164.0 | 4.92 | Au | silent | 6.0 | Zr 100% |
| 62 | 165.5 | 4.96 | B1g | Raman | 9.3 | Zr 100% |
| 63 | 167.5 | 5.02 | B2g | Raman | 11.2 | Zr 99% |
| 64 | 172.5 | 5.17 | Ag | Raman | 8.9 | Zr 98% |
| 65 | 174.3 | 5.23 | B2u | infrared | 9.3 | Zr 99% |
| 66 | 184.5 | 5.53 | B1g | Raman | 10.5 | Zr 100% |
| 67 | 191.1 | 5.73 | B3u | infrared | 9.8 | Zr 99% |
| 68 | 200.5 | 6.01 | B3u | infrared | 8.1 | Zr 100% |
| 69 | 204.9 | 6.14 | Ag | Raman | 11.1 | Zr 99% |

The eigenvectors of the lowest and highest modes follow, weighted by mass and of unit length, with one partner of any degenerate set:

| Atom | 26 cm⁻¹ (B2u) | 28 cm⁻¹ (B2g) | 28 cm⁻¹ (B1u) | 201 cm⁻¹ (B3u) | 205 cm⁻¹ (Ag) |
| --- | --- | --- | --- | --- | --- |
| Zr1 | 0.000 0.192 0.000 | 0.000 0.000 0.042 | 0.000 0.000 -0.225 | -0.112 0.378 0.000 | 0.249 0.163 0.000 |
| Zr2 | 0.000 0.192 0.000 | 0.000 0.000 -0.042 | 0.000 0.000 -0.225 | -0.112 0.378 0.000 | -0.249 -0.163 0.000 |
| Zr3 | -0.004 0.148 0.000 | 0.000 0.000 -0.198 | 0.000 0.000 -0.133 | -0.106 -0.033 0.000 | 0.104 0.192 0.000 |
| Zr4 | 0.004 0.179 0.000 | 0.000 0.000 0.131 | 0.000 0.000 -0.187 | 0.199 -0.204 0.000 | -0.037 -0.332 0.000 |
| Zr5 | -0.004 0.148 0.000 | 0.000 0.000 0.198 | 0.000 0.000 -0.133 | -0.106 -0.033 0.000 | -0.104 -0.192 0.000 |
| Zr6 | 0.004 0.179 0.000 | 0.000 0.000 -0.131 | 0.000 0.000 -0.187 | 0.199 -0.204 0.000 | 0.037 0.332 0.000 |
| Zr7 | 0.000 0.192 0.000 | 0.000 0.000 0.042 | 0.000 0.000 -0.225 | -0.112 -0.378 0.000 | 0.249 -0.163 0.000 |
| Zr8 | 0.000 0.192 0.000 | 0.000 0.000 -0.042 | 0.000 0.000 -0.225 | -0.112 -0.378 0.000 | -0.249 0.163 0.000 |
| Zr9 | 0.004 0.148 0.000 | 0.000 0.000 -0.198 | 0.000 0.000 -0.133 | -0.106 0.033 0.000 | 0.104 -0.192 0.000 |
| Zr10 | -0.004 0.179 0.000 | 0.000 0.000 0.131 | 0.000 0.000 -0.187 | 0.199 0.204 0.000 | -0.037 0.332 0.000 |
| Zr11 | 0.004 0.148 0.000 | 0.000 0.000 0.198 | 0.000 0.000 -0.133 | -0.106 0.033 0.000 | -0.104 0.192 0.000 |
| Zr12 | -0.004 0.179 0.000 | 0.000 0.000 -0.131 | 0.000 0.000 -0.187 | 0.199 0.204 0.000 | 0.037 -0.332 0.000 |
| Nd1 | 0.007 -0.324 0.000 | 0.000 0.000 -0.124 | 0.000 0.000 0.323 | 0.001 0.000 0.000 | -0.001 0.000 0.000 |
| Nd2 | 0.023 -0.203 0.000 | 0.000 0.000 -0.268 | 0.000 0.000 0.191 | -0.004 -0.001 0.000 | 0.008 0.000 0.000 |
| Nd3 | -0.007 -0.324 0.000 | 0.000 0.000 0.124 | 0.000 0.000 0.323 | 0.001 0.000 0.000 | 0.001 0.000 0.000 |
| Nd4 | 0.023 -0.203 0.000 | 0.000 0.000 0.268 | 0.000 0.000 0.191 | -0.004 -0.001 0.000 | -0.008 0.000 0.000 |
| Nd5 | -0.007 -0.324 0.000 | 0.000 0.000 -0.124 | 0.000 0.000 0.323 | 0.001 0.000 0.000 | -0.001 0.000 0.000 |
| Nd6 | -0.023 -0.203 0.000 | 0.000 0.000 -0.268 | 0.000 0.000 0.191 | -0.004 0.001 0.000 | 0.008 0.000 0.000 |
| Nd7 | 0.007 -0.324 0.000 | 0.000 0.000 0.124 | 0.000 0.000 0.323 | 0.001 0.000 0.000 | 0.001 0.000 0.000 |
| Nd8 | -0.023 -0.203 0.000 | 0.000 0.000 0.268 | 0.000 0.000 0.191 | -0.004 0.001 0.000 | -0.008 0.000 0.000 |
| Tb1 | 0.004 0.110 0.000 | 0.000 0.000 -0.323 | 0.000 0.000 -0.076 | 0.017 0.008 0.000 | -0.046 0.001 0.000 |
| Tb2 | -0.004 0.110 0.000 | 0.000 0.000 0.323 | 0.000 0.000 -0.076 | 0.017 -0.008 0.000 | 0.046 0.001 0.000 |
| Tb3 | -0.004 0.110 0.000 | 0.000 0.000 -0.323 | 0.000 0.000 -0.076 | 0.017 -0.008 0.000 | -0.046 -0.001 0.000 |
| Tb4 | 0.004 0.110 0.000 | 0.000 0.000 0.323 | 0.000 0.000 -0.076 | 0.017 0.008 0.000 | 0.046 -0.001 0.000 |

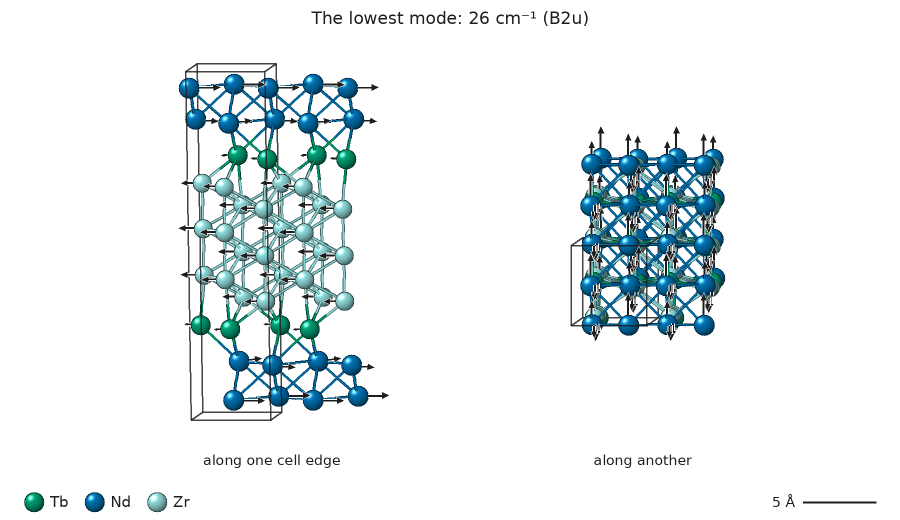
The lowest mode of polymorph F1 of TbNd2Zr3, at 26 cm⁻¹ (B2u). Its kinetic energy and motion: Nd 59%, Zr 36%. The arrows give the atoms' displacements, much enlarged and seen along two edges of the cell. Those under 15% of the largest are left out.

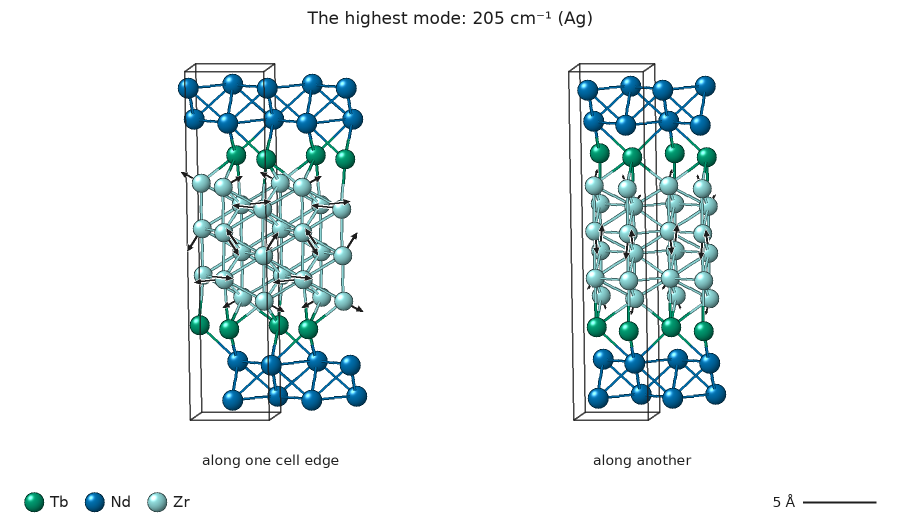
The highest mode of polymorph F1 of TbNd2Zr3, at 205 cm⁻¹ (Ag). Its kinetic energy and motion: Zr 99%. The arrows give the atoms' displacements, much enlarged and seen along two edges of the cell. Those under 15% of the largest are left out.

## Convergence and error bars

To test the settings, a mode was frozen in, by 0.03 Å for the atom that moves most, in both senses. The table has its normal coordinate Q in Å √amu, and the returned forces projected on it, in eV/(Å √amu). The frequency is 521.47 times the root of (F₋ − F₊)/2Q.

| Mode | k-mesh | Cutoff (eV) | Q | F₊ | F₋ | cm⁻¹ |
| --- | --- | --- | --- | --- | --- | --- |
| 26 cm⁻¹ (B2u) | 7×7×2 | 500 | 1.11054 | -0.002777 | 0.002777 | 26.08 |
| 26 cm⁻¹ (B2u) | 10×10×3 | 500 | 1.11054 | -0.002777 | 0.002777 | 26.08 |
| 26 cm⁻¹ (B2u) | 7×7×2 | 650 | 1.11054 | -0.002775 | 0.002775 | 26.07 |
| 205 cm⁻¹ (Ag) | 7×7×2 | 500 | 0.85841 | -0.133344 | 0.130853 | 204.56 |
| 205 cm⁻¹ (Ag) | 10×10×3 | 500 | 0.85841 | -0.134566 | 0.129642 | 204.57 |
| 205 cm⁻¹ (Ag) | 7×7×2 | 650 | 0.85841 | -0.133242 | 0.130954 | 204.56 |

So the mode at 26 cm⁻¹ (B2u) moves by 0.00 for the finer mesh, 0.01 for the higher cutoff, 0.00 for freezing the mode in place of single atoms and 0.02 for the noise in the force constants, which add in quadrature to ±0.1 cm⁻¹.

So the mode at 205 cm⁻¹ (Ag) moves by 0.00 for the finer mesh, 0.00 for the higher cutoff, 0.29 for freezing the mode in place of single atoms and 0.00 for the noise in the force constants, which add in quadrature to ±0.3 cm⁻¹.

The error bars are numerical, and rounded up. They leave out the functional's own error, which is usually the larger, and all effects of temperature.

## Against the learned potential

The search for structures calculated the same modes in its learned interatomic potential, which is neither PET-MAD nor PET-OMat, and returned the frequencies in the last column.

| Place | DFT (cm⁻¹) | Potential (cm⁻¹) |
| --- | --- | --- |
| 1 | 26 | 29 |
| 2 | 28 | 29 |
| 3 | 28 | 30 |
| 4 | 31 | 30 |
| 5 | 36 | 31 |
| 6 | 44 | 43 |
| 7 | 51 | 54 |
| 8 | 54 | 54 |
| 9 | 57 | 56 |
| 10 | 57 | 57 |
| 11 | 65 | 61 |
| 12 | 66 | 63 |
| 13 | 68 | 66 |
| 14 | 68 | 66 |
| 15 | 69 | 68 |
| 16 | 69 | 69 |
| 17 | 70 | 71 |
| 18 | 75 | 71 |
| 19 | 76 | 72 |
| 20 | 76 | 73 |
| 21 | 78 | 73 |
| 22 | 78 | 75 |
| 23 | 79 | 76 |
| 24 | 79 | 78 |
| 25 | 80 | 79 |
| 26 | 80 | 79 |
| 27 | 82 | 81 |
| 28 | 82 | 82 |
| 29 | 82 | 85 |
| 30 | 84 | 85 |
| 31 | 87 | 86 |
| 32 | 87 | 86 |
| 33 | 89 | 86 |
| 34 | 90 | 88 |
| 35 | 91 | 89 |
| 36 | 92 | 90 |
| 37 | 93 | 94 |
| 38 | 101 | 99 |
| 39 | 102 | 100 |
| 40 | 102 | 101 |
| 41 | 103 | 102 |
| 42 | 104 | 102 |
| 43 | 111 | 106 |
| 44 | 116 | 115 |
| 45 | 122 | 116 |
| 46 | 123 | 118 |
| 47 | 123 | 122 |
| 48 | 129 | 126 |
| 49 | 129 | 130 |
| 50 | 137 | 131 |
| 51 | 141 | 136 |
| 52 | 146 | 142 |
| 53 | 149 | 145 |
| 54 | 155 | 151 |
| 55 | 155 | 152 |
| 56 | 156 | 155 |
| 57 | 157 | 155 |
| 58 | 162 | 158 |
| 59 | 162 | 160 |
| 60 | 163 | 160 |
| 61 | 164 | 167 |
| 62 | 166 | 167 |
| 63 | 167 | 168 |
| 64 | 172 | 168 |
| 65 | 174 | 170 |
| 66 | 184 | 179 |
| 67 | 191 | 186 |
| 68 | 201 | 197 |
| 69 | 205 | 199 |

Paired in order of frequency, the learned potential's 69 optical modes differ from DFT's by 3 cm⁻¹ in root mean square, and by 6 at most. Above 100 cm⁻¹ the potential is 1.9% lower at the median. Its lowest is 29 cm⁻¹ and its highest 199. Each method is on its own relaxed cell.

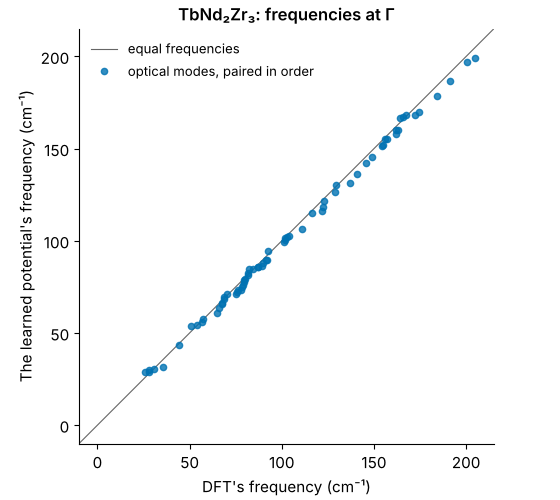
The optical frequencies at Γ of polymorph F1 of TbNd2Zr3, in the learned potential against DFT, paired in order of frequency and not by symmetry. An imaginary frequency is drawn as negative.

```
Our DFT code, r²SCAN+rVV10, a relaxation of the cell and the atoms: 24 atoms (Pbcm at rest), 7×7×2 k-points, 500 eV, 11 s on one NVIDIA H100 GPU
Our DFT code, r²SCAN+rVV10, the forces and stress at rest: 24 atoms (Pbcm at rest), 7×7×2 k-points, 500 eV, 5 s on one NVIDIA H100 GPU
Our DFT code, r²SCAN+rVV10, the forces of a displaced cell: 24 atoms (Pbcm at rest), 7×7×2 k-points, 500 eV, 6 s (median of 24 runs) on one NVIDIA H100 GPU
Our DFT code, r²SCAN+rVV10, the forces of a frozen mode: 24 atoms (Pbcm at rest), 7×7×2 k-points, 500 eV, 5 s (median of 4 runs) on one NVIDIA H100 GPU
Our DFT code, r²SCAN+rVV10, the forces of a frozen mode: 24 atoms (Pbcm at rest), 10×10×3 k-points, 500 eV, 7 s (median of 4 runs) on one NVIDIA H100 GPU
Our DFT code, r²SCAN+rVV10, the forces of a frozen mode: 24 atoms (Pbcm at rest), 7×7×2 k-points, 650 eV, 5 s (median of 4 runs) on one NVIDIA H100 GPU
```

## Limits

Only Γ was calculated, so these modes say nothing of distortions that enlarge the cell. They are harmonic, at 0 K.
